# The search for the structures of ZrBClO3

The nominal charges in ZrBClO3 are Zr +4, B +3, Cl -1 and O -2. A search relaxed 31246 starts, in cells of up to 54 atoms, and found 2675 distinct states, numbered from the lowest. These energies come from a learned interatomic potential, not from DFT, and are for static structures at zero pressure. They are in meV per atom above the lowest state. A structure is given by its space group, its conventional cell in Å and degrees, and one atom of each site, with its Wyckoff position and fractional coordinates. Wave vectors and meshes refer to the primitive cell that was calculated, which isn't always the one printed. An atom's neighbours are those within 1.2 times the distance of its nearest, with each distance scaled by the two atoms' covalent radii, and any within the sum of those radii.

## The course of the search

Of the states, 1 lies within 5 meV/atom of the lowest, 1 within 10, 4 within 25, 54 within 50 and 889 within 100. After the first search, 3 more lineages each began from starts of their own, and then all were merged. Before the merger the first search ended at 0.0 meV/atom, and the others at 0.0, 0.0 and 0.0. Of the single starts from known types or random cells, 16 relaxed straight to the lowest state, or were merged with one that did; a search can also get there by changing other states. Within 50 meV/atom of it, starts reached 54 states, 5 of them only once and 1 twice. By the Chao1 estimate about 5 more in that range were missed.

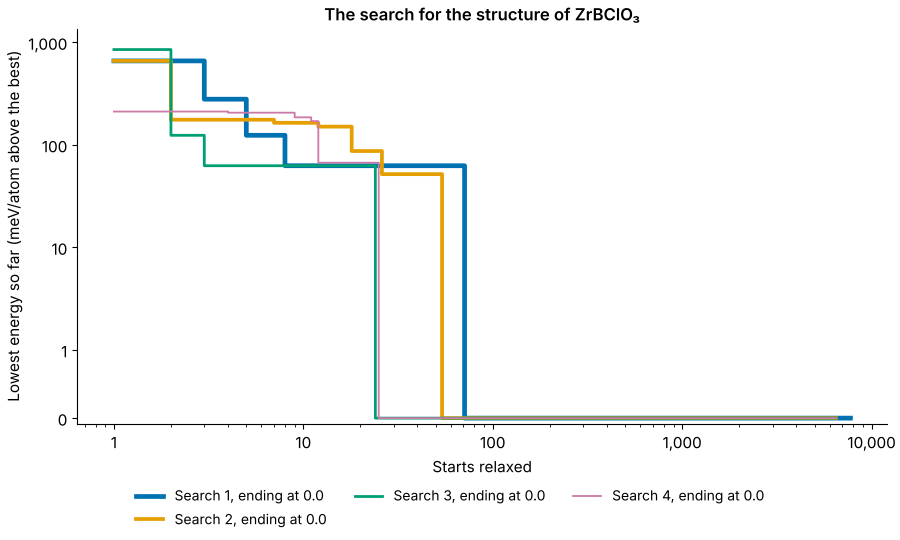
The lowest energy against the number of starts in 4 independent searches, which ended at 0.0, 0.0, 0.0 and 0.0 meV/atom above the lowest state. They were then merged, and 3,960 more starts, not shown, found nothing lower. The energy axis is linear up to 1 meV/atom and logarithmic above.

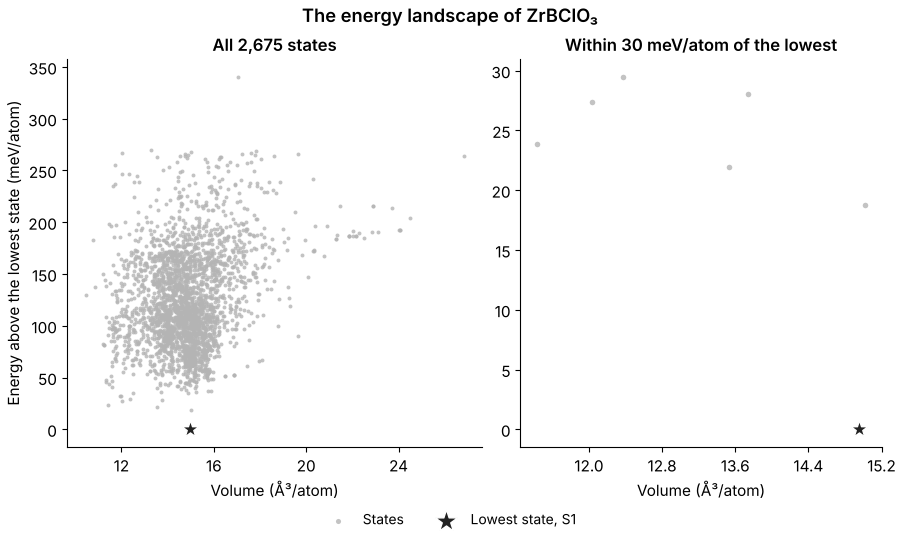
The energy and volume of the 2,675 states that the search relaxed fully, of which 7 lie within 30 meV/atom of the lowest. The lowest, S1, has space group Pnma and 14.95 Å³/atom. Only the lower starts were followed to the end, so high states are under-counted.

## The low-lying structures

S1, with 24 atoms in the cell that was calculated:
Pnma; a 7.335, b 6.361, c 7.691, α 90.0, β 90.0, γ 90.0
Zr 4c 0.906 0.250 0.963
B 4c 0.300 0.750 0.661
Cl 4c 0.433 0.750 0.161
O 8d 0.132 0.074 0.078
O 4c 0.296 0.250 0.308
Zr has 7 Cl/O at 1.94–2.66 Å; B has 3 O at 1.33–1.38 Å.
Volume 14.95 Å³/atom. Energy 0.0 meV/atom.
By those neighbours, the Zr polyhedra share corners and edges with one another and form a three-dimensional network; no two B share an anion. All the bonds between cations and anions together form a three-dimensional network.

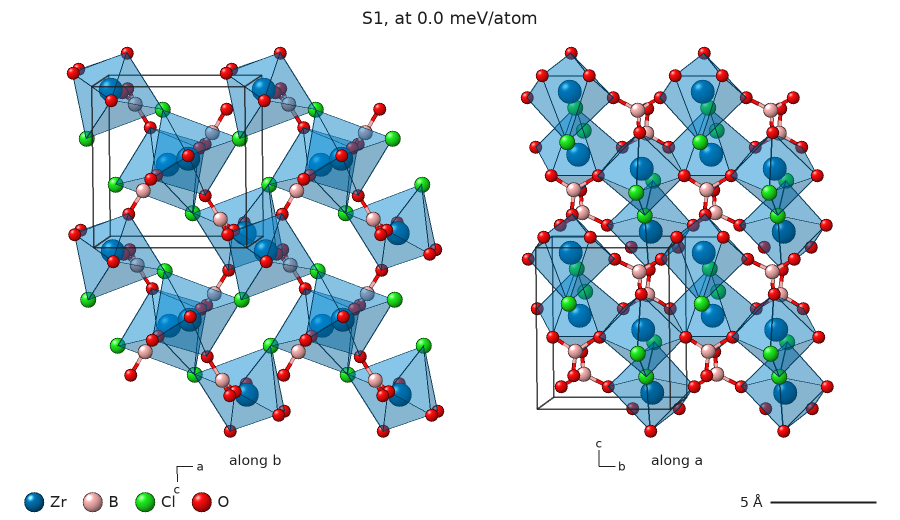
S1, at 0.0 meV/atom, seen along b (left) and along a (right), with its conventional cell outlined. Polyhedra are drawn round Zr.

S2, with 24 atoms in the cell that was calculated:
P21/c; a 10.281, b 5.714, c 6.458, α 90.0, β 108.1, γ 90.0
Zr 4e 0.837 0.376 0.419
B 4e 0.131 0.418 0.065
Cl 4e 0.607 0.014 0.805
O 4e 0.842 0.450 0.748
O 4e 0.066 0.205 0.033
O 4e 0.158 0.550 0.905
Zr has 7 Cl/O at 2.10–2.34 Å; B has 3 O at 1.37–1.38 Å.
Volume 15.02 Å³/atom. Energy +18.8 meV/atom.
By those neighbours, the Zr polyhedra share edges with one another and form sheets; no two B share an anion. All the bonds between cations and anions together form sheets.

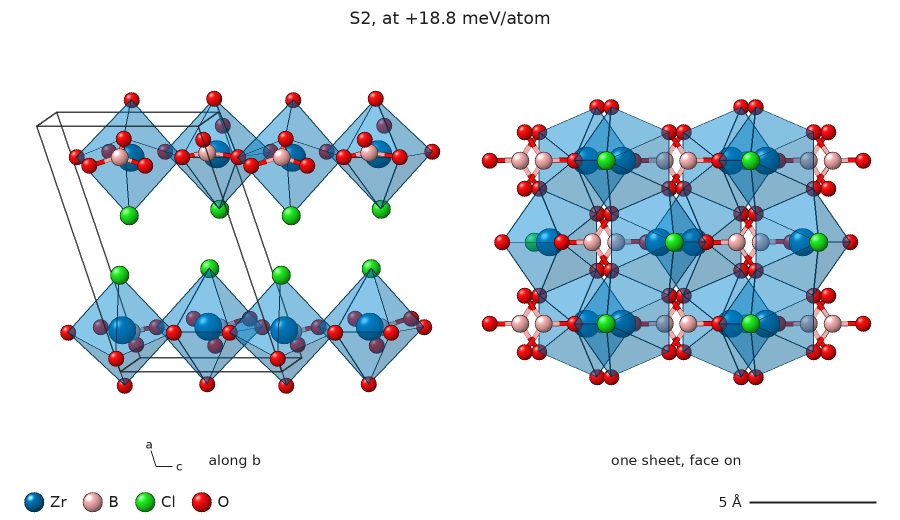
S2, at +18.8 meV/atom, seen along b (left) and as one sheet, face on (right), with its conventional cell outlined. Polyhedra are drawn round Zr.

S3, with 24 atoms in the cell that was calculated:
P212121; a 5.743, b 7.089, c 7.975, α 90.0, β 90.0, γ 90.0
Zr 4a 0.947 0.241 0.301
B 4a 0.760 0.025 0.983
Cl 4a 0.185 0.969 0.705
O 4a 0.806 0.833 0.007
O 4a 0.168 0.666 0.420
O 4a 0.621 0.050 0.844
Zr has 7 Cl/O at 1.96–2.69 Å; B has 3 O at 1.33–1.40 Å.
Volume 13.53 Å³/atom. Energy +21.9 meV/atom.
By those neighbours, the Zr polyhedra share corners and edges with one another and form a three-dimensional network; no two B share an anion. All the bonds between cations and anions together form a three-dimensional network.

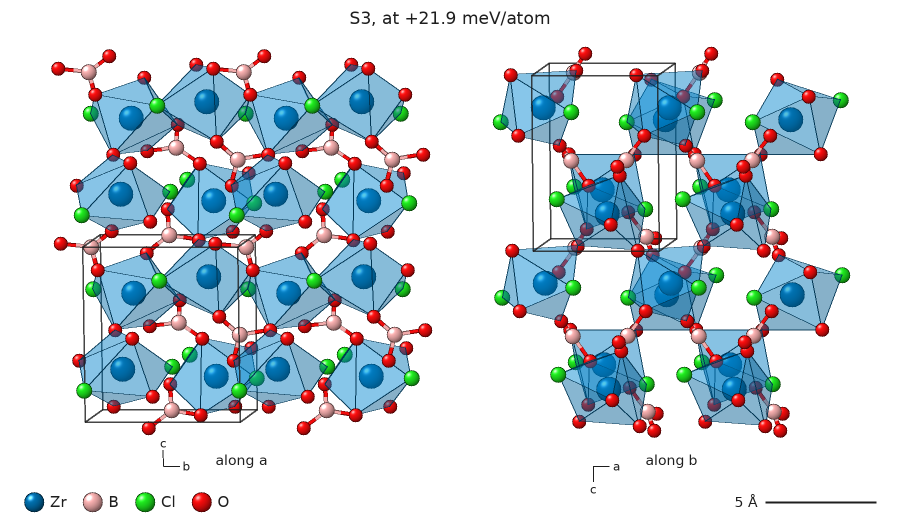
S3, at +21.9 meV/atom, seen along a (left) and along b (right), with its conventional cell outlined. Polyhedra are drawn round Zr.

S4, with 24 atoms in the cell that was calculated:
P21/c; a 5.558, b 9.501, c 5.903, α 90.0, β 118.4, γ 90.0
Zr 4e 0.248 0.638 0.577
B 4e 0.764 0.824 0.650
Cl 4e 0.291 0.008 0.724
O 4e 0.502 0.782 0.479
O 4e 0.004 0.751 0.710
O 4e 0.171 0.437 0.685
Zr has 8 Cl/O at 2.12–2.61 Å; B has 3 O at 1.38–1.39 Å.
Volume 11.43 Å³/atom. Energy +23.9 meV/atom.
By those neighbours, the Zr polyhedra share edges with one another and form a three-dimensional network; no two B share an anion. All the bonds between cations and anions together form a three-dimensional network.

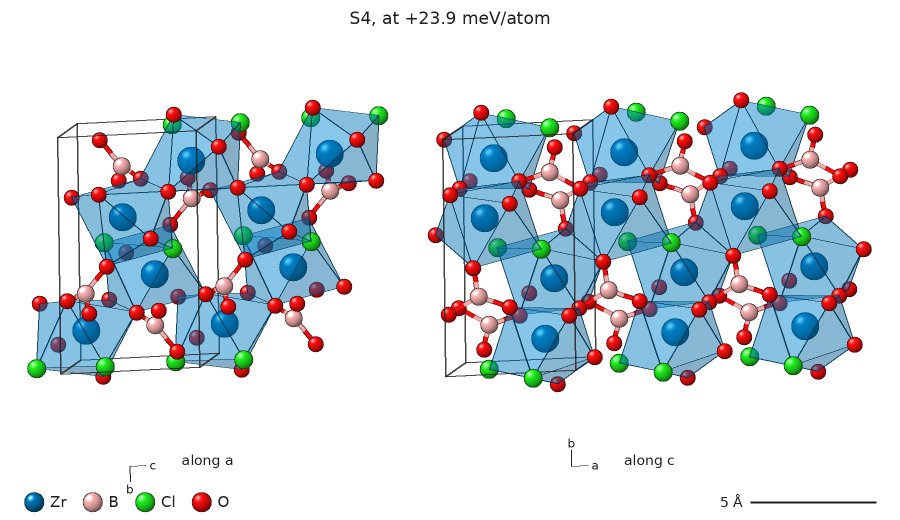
S4, at +23.9 meV/atom, seen along a (left) and along c (right), with its conventional cell outlined. Polyhedra are drawn round Zr.

S5, with 24 atoms in the cell that was calculated:
P21/m; a 5.627, b 6.398, c 8.221, α 90.0, β 102.6, γ 90.0
Zr 2e 0.629 0.750 0.504
Zr 2e 0.047 0.750 0.910
B 2e 0.858 0.250 0.485
B 2e 0.908 0.750 0.203
Cl 2e 0.402 0.250 0.191
Cl 2e 0.425 0.750 0.159
O 4f 0.084 0.073 0.889
O 4f 0.699 0.426 0.496
O 2e 0.079 0.250 0.629
O 2e 0.017 0.750 0.656
Zr has 7 or 8 Cl/O at 2.06–2.82 Å; B has 3 or 4 O at 1.36–1.52 Å.
Volume 12.04 Å³/atom. Energy +27.3 meV/atom.
By those neighbours, the Zr polyhedra share corners and edges with one another and form sheets; the B polyhedra share corners with one another and form isolated groups. All the bonds between cations and anions together form a three-dimensional network.

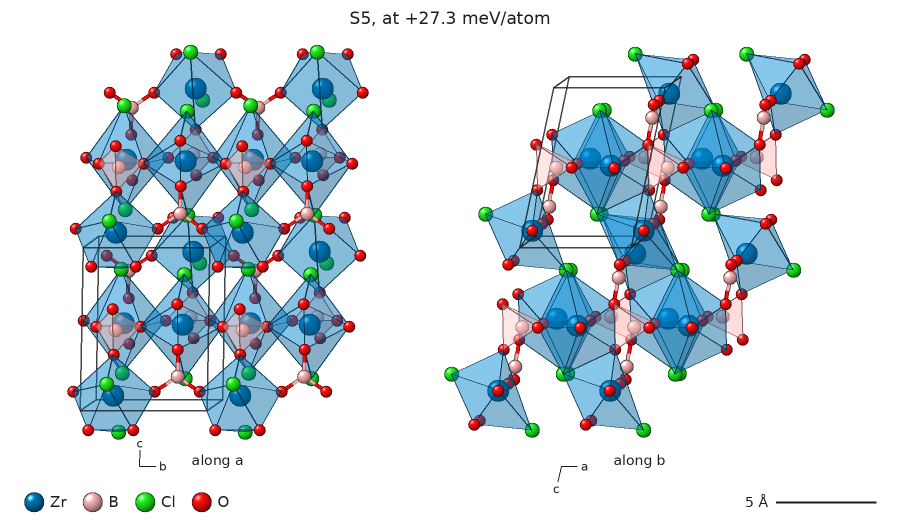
S5, at +27.3 meV/atom, seen along a (left) and along b (right), with its conventional cell outlined. Polyhedra are drawn round Zr and B where four to nine neighbours enclose it.

S6, with 48 atoms in the cell that was calculated:
Pm; a 5.727, b 6.425, c 17.985, α 90.0, β 94.4, γ 90.0
Zr 1b 0.816 0.500 0.816
Zr 1a 0.146 0.000 0.183
Zr 1a 0.568 0.000 0.814
Zr 1b 0.394 0.500 0.185
Zr 1a 0.942 0.000 0.357
Zr 1b 0.021 0.500 0.641
Zr 1b 0.693 0.500 0.359
Zr 1a 0.269 0.000 0.640
B 1a 0.019 0.000 0.796
B 1b 0.355 0.500 0.797
B 1b 0.943 0.500 0.203
B 1a 0.607 0.000 0.202
B 1b 0.169 0.500 0.355
B 1a 0.481 0.000 0.346
B 1a 0.793 0.000 0.644
B 1b 0.482 0.500 0.653
Cl 1a 0.008 0.000 0.058
Cl 1b 0.952 0.500 0.941
Cl 1b 0.480 0.500 0.059
Cl 1a 0.479 0.000 0.939
Cl 1b 0.869 0.500 0.511
Cl 1a 0.093 0.000 0.488
Cl 1a 0.594 0.000 0.548
Cl 1b 0.369 0.500 0.451
O 2c 0.490 0.326 0.812
O 1a 0.829 0.000 0.237
O 1b 0.739 0.500 0.239
O 2c 0.895 0.175 0.812
O 1a 0.223 0.000 0.760
O 2c 0.068 0.325 0.187
O 2c 0.473 0.826 0.187
O 1b 0.134 0.500 0.761
O 2c 0.617 0.826 0.361
O 1b 0.699 0.500 0.690
O 2c 0.950 0.176 0.643
O 2c 0.013 0.676 0.356
O 1b 0.349 0.500 0.303
O 2c 0.345 0.326 0.637
O 1a 0.263 0.000 0.309
O 1a 0.613 0.000 0.695
Zr has 7 or 8 Cl/O at 2.09–2.85 Å; B has 3 or 4 Cl/O at 1.36–2.00 Å.
Volume 13.74 Å³/atom. Energy +28.1 meV/atom.
By those neighbours, the Zr polyhedra share corners and edges with one another and form sheets; no two B share an anion. All the bonds between cations and anions together form sheets.

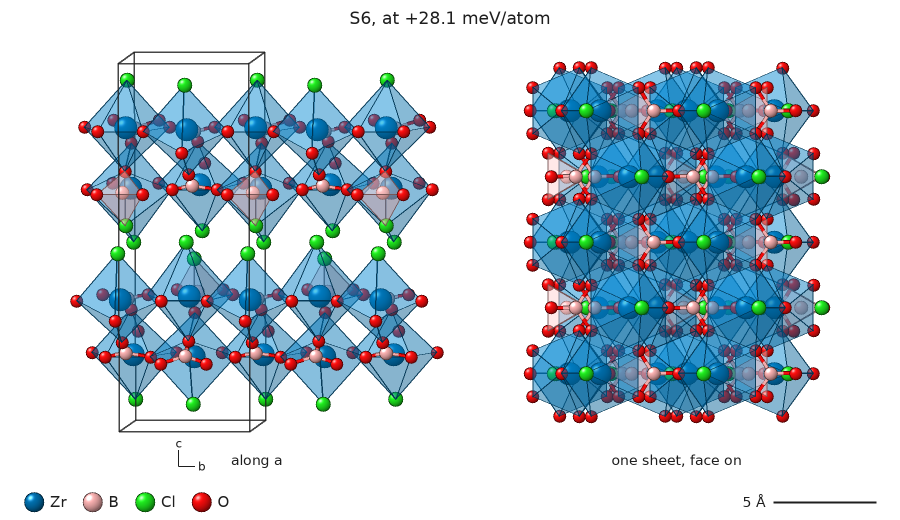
S6, at +28.1 meV/atom, seen along a (left) and as one sheet, face on (right), with its conventional cell outlined. Polyhedra are drawn round Zr and B where four to nine neighbours enclose it.

S7, with 48 atoms in the cell that was calculated:
Pnma; a 16.136, b 6.385, c 5.763, α 90.0, β 90.0, γ 90.0
Zr 4c 0.840 0.250 0.496
Zr 4c 0.848 0.750 0.254
B 4c 0.843 0.750 0.727
B 4c 0.828 0.250 0.042
Cl 4c 0.011 0.750 0.384
Cl 4c 0.052 0.250 0.099
O 8d 0.847 0.425 0.171
O 4c 0.213 0.750 0.167
O 8d 0.157 0.073 0.428
O 4c 0.785 0.750 0.920
Zr has 7 or 8 Cl/O at 2.07–2.73 Å; B has 3 or 4 Cl/O at 1.37–1.97 Å.
Volume 12.37 Å³/atom. Energy +29.5 meV/atom.
By those neighbours, the Zr polyhedra share corners and edges with one another and form a three-dimensional network; no two B share an anion. All the bonds between cations and anions together form a three-dimensional network.

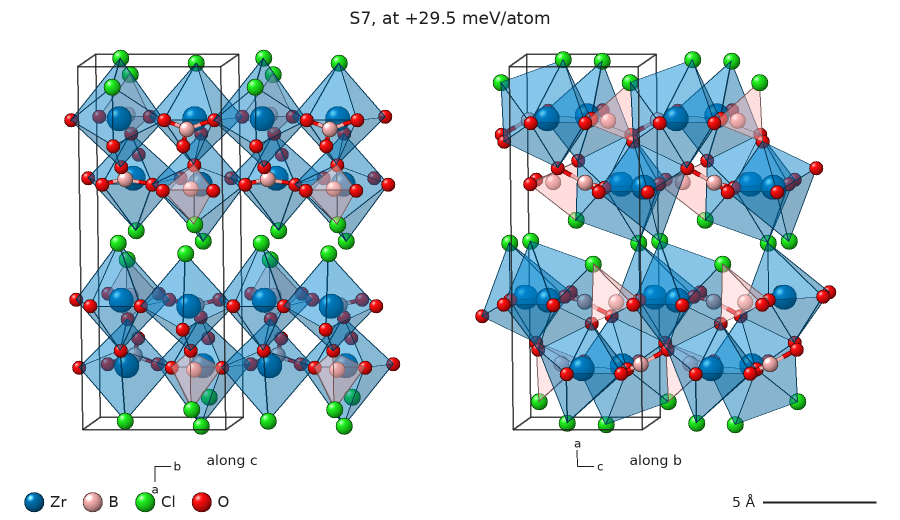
S7, at +29.5 meV/atom, seen along c (left) and along b (right), with its conventional cell outlined. Polyhedra are drawn round Zr and B where four to nine neighbours enclose it.

S8, with 24 atoms in the cell that was calculated:
P21/m; a 5.593, b 6.404, c 8.131, α 90.0, β 100.4, γ 90.0
Zr 2e 0.631 0.750 0.993
Zr 2e 0.049 0.250 0.409
B 2e 0.859 0.250 0.015
B 2e 0.910 0.250 0.703
Cl 2e 0.436 0.750 0.682
Cl 2e 0.398 0.250 0.674
O 4f 0.103 0.573 0.394
O 4f 0.697 0.427 0.005
O 2e 0.058 0.250 0.159
O 2e 0.008 0.750 0.129
Zr has 7 or 8 Cl/O at 2.04–2.74 Å; B has 3 or 4 O at 1.36–1.49 Å.
Volume 11.94 Å³/atom. Energy +31.7 meV/atom.
By those neighbours, the Zr polyhedra share corners and edges with one another and form a three-dimensional network; the B polyhedra share corners with one another and form isolated groups. All the bonds between cations and anions together form a three-dimensional network.

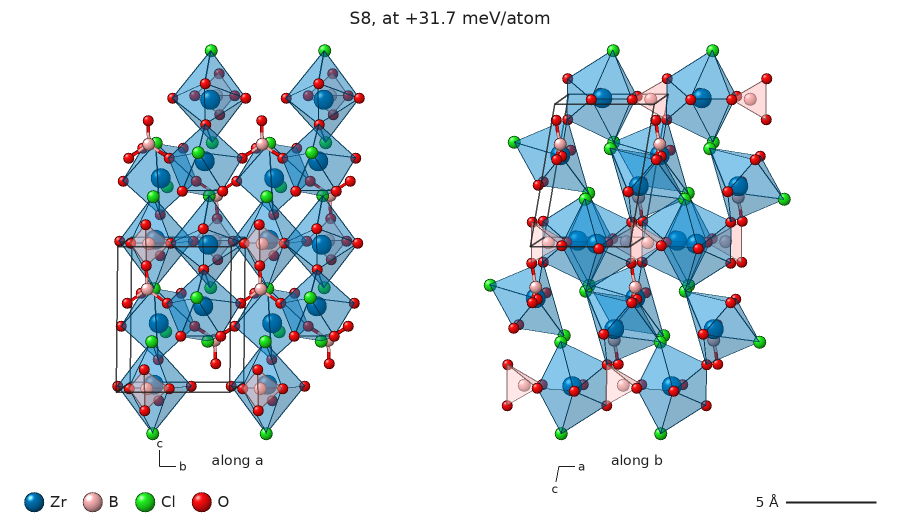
S8, at +31.7 meV/atom, seen along a (left) and along b (right), with its conventional cell outlined. Polyhedra are drawn round Zr and B where four to nine neighbours enclose it.

S9, with 24 atoms in the cell that was calculated:
P21/m; a 5.601, b 6.417, c 8.076, α 90.0, β 98.4, γ 90.0
Zr 2e 0.634 0.750 0.989
Zr 2e 0.080 0.250 0.417
B 2e 0.856 0.250 0.021
B 2e 0.916 0.250 0.707
Cl 2e 0.472 0.750 0.674
Cl 2e 0.408 0.250 0.684
O 4f 0.094 0.576 0.392
O 4f 0.695 0.074 0.014
O 2e 0.992 0.250 0.875
O 2e 0.054 0.250 0.162
Zr has 7 or 8 Cl/O at 2.04–2.71 Å; B has 3 or 4 O at 1.36–1.49 Å.
Volume 11.96 Å³/atom. Energy +32.4 meV/atom.
By those neighbours, the Zr polyhedra share corners and edges with one another and form a three-dimensional network; the B polyhedra share corners with one another and form isolated groups. All the bonds between cations and anions together form a three-dimensional network.

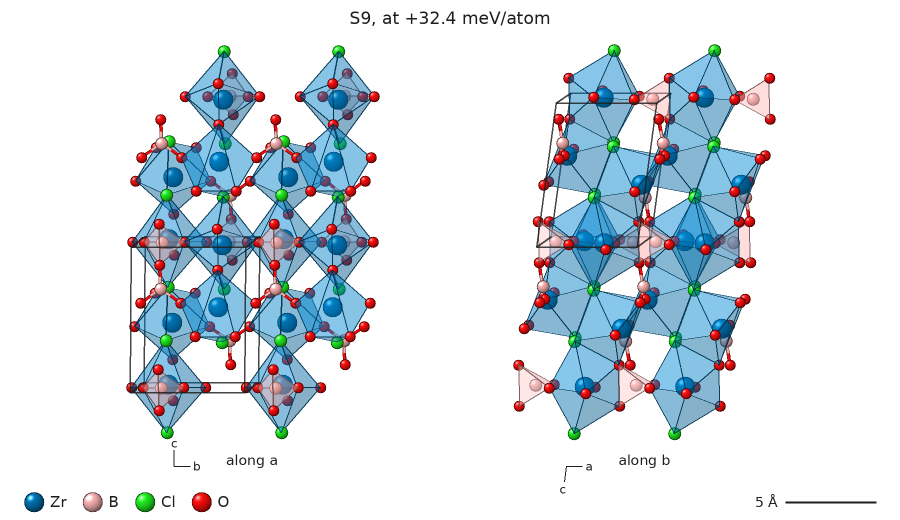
S9, at +32.4 meV/atom, seen along a (left) and along b (right), with its conventional cell outlined. Polyhedra are drawn round Zr and B where four to nine neighbours enclose it.

S10, with 48 atoms in the cell that was calculated:
P1; a 6.362, b 7.749, c 14.515, α 91.4, β 92.0, γ 91.2
Zr 0.271 0.452 0.692
Zr 0.758 0.957 0.553
Zr 0.742 0.526 0.809
Zr 0.204 0.016 0.938
Zr 0.231 0.439 0.200
Zr 0.705 0.925 0.026
Zr 0.740 0.513 0.294
Zr 0.250 0.022 0.455
B 0.703 0.146 0.890
B 0.427 0.705 0.867
B 0.773 0.338 0.656
B 0.258 0.834 0.604
B 0.749 0.152 0.406
B 0.246 0.650 0.345
B 0.726 0.290 0.151
B 0.207 0.789 0.076
Cl 0.729 0.787 0.193
Cl 0.227 0.159 0.771
Cl 0.240 0.340 0.524
Cl 0.772 0.816 0.717
Cl 0.748 0.661 0.463
Cl 0.238 0.146 0.290
Cl 0.229 0.263 0.052
Cl 0.024 0.522 0.920
O 0.414 0.555 0.812
O 0.943 0.432 0.698
O 0.269 0.816 0.863
O 0.786 0.186 0.611
O 0.881 0.059 0.919
O 0.588 0.416 0.676
O 0.434 0.917 0.572
O 0.698 0.283 0.837
O 0.529 0.078 0.931
O 0.620 0.721 0.913
O 0.082 0.913 0.569
O 0.257 0.687 0.650
O 0.065 0.569 0.310
O 0.906 0.379 0.185
O 0.253 0.794 0.397
O 0.723 0.143 0.101
O 0.924 0.065 0.437
O 0.555 0.379 0.185
O 0.382 0.877 0.046
O 0.748 0.297 0.359
O 0.573 0.075 0.442
O 0.418 0.568 0.310
O 0.028 0.861 0.036
O 0.215 0.650 0.130
Zr has 6 or 7 Cl/O at 1.93–2.69 Å; B has 3 O at 1.33–1.40 Å.
Volume 14.89 Å³/atom. Energy +34.7 meV/atom.
By those neighbours, the Zr polyhedra share corners and edges with one another and form a three-dimensional network; no two B share an anion. All the bonds between cations and anions together form a three-dimensional network.

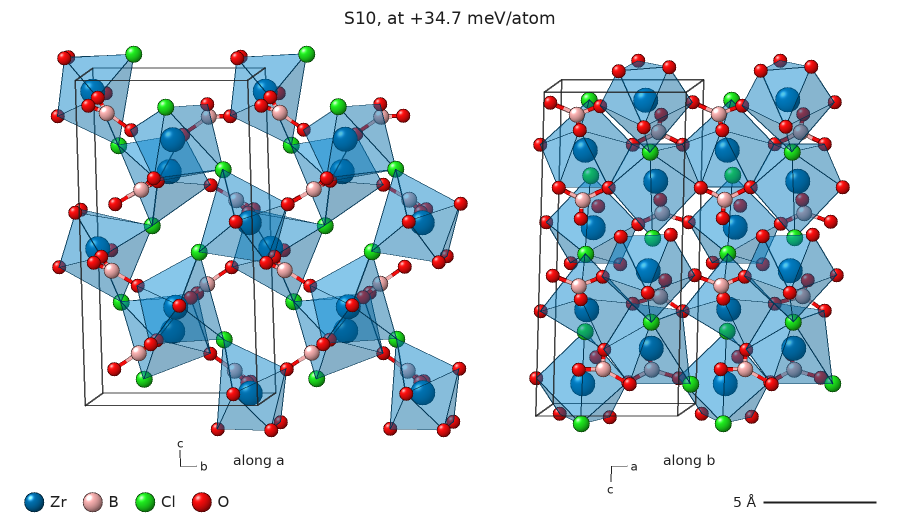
S10, at +34.7 meV/atom, seen along a (left) and along b (right), with its conventional cell outlined. Polyhedra are drawn round Zr.

S11, with 24 atoms in the cell that was calculated:
C2/m; a 16.553, b 6.396, c 5.746, α 90.0, β 99.1, γ 90.0
Zr 4i 0.592 0.000 0.178
Zr 4i 0.594 0.500 0.421
B 4i 0.580 0.500 0.958
B 4i 0.590 0.000 0.649
Cl 4i 0.805 0.500 0.124
Cl 4i 0.764 0.000 0.392
O 8j 0.592 0.822 0.495
O 4i 0.967 0.500 0.186
O 8j 0.903 0.174 0.903
O 4i 0.539 0.500 0.730
Zr has 7 Cl/O at 2.08–2.61 Å; B has 3 or 4 Cl/O at 1.37–2.00 Å.
Volume 12.51 Å³/atom. Energy +35.4 meV/atom.
By those neighbours, the Zr polyhedra share edges with one another and form sheets; no two B share an anion. All the bonds between cations and anions together form sheets.

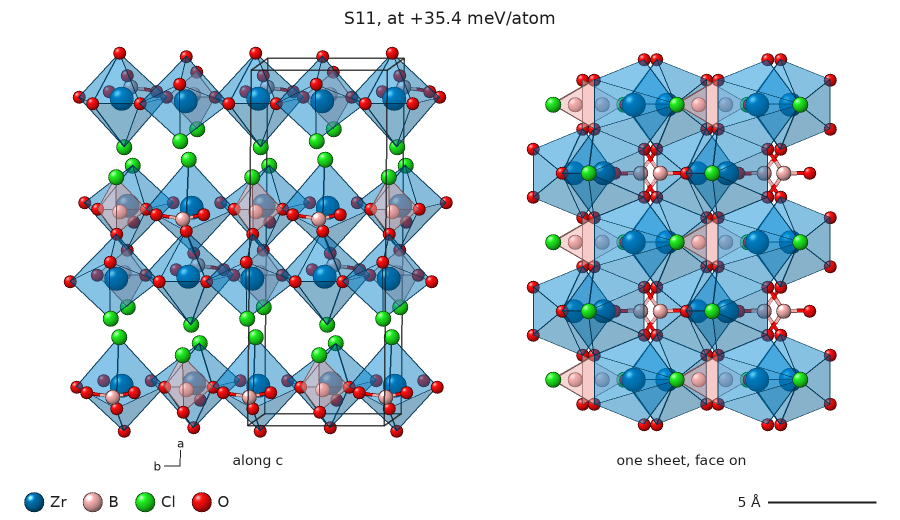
S11, at +35.4 meV/atom, seen along c (left) and as one sheet, face on (right), with its conventional cell outlined. Polyhedra are drawn round Zr and B where four to nine neighbours enclose it.

S12, with 48 atoms in the cell that was calculated:
Pm; a 10.699, b 6.370, c 10.776, α 90.0, β 96.1, γ 90.0
Zr 1b 0.427 0.500 0.041
Zr 1a 0.536 0.000 0.552
Zr 1a 0.563 0.000 0.025
Zr 1b 0.470 0.500 0.403
Zr 1b 0.943 0.500 0.470
Zr 1a 0.022 0.000 0.066
Zr 1a 0.075 0.000 0.534
Zr 1b 0.961 0.500 0.933
B 1a 0.491 0.000 0.310
B 1b 0.672 0.500 0.007
B 1a 0.315 0.000 0.006
B 1b 0.519 0.500 0.649
B 1a 0.991 0.000 0.819
B 1b 0.190 0.500 0.507
B 1a 0.828 0.000 0.485
B 1b 0.003 0.500 0.180
Cl 1a 0.796 0.000 0.129
Cl 1b 0.198 0.500 0.922
Cl 1a 0.622 0.000 0.796
Cl 1b 0.429 0.500 0.778
Cl 1a 0.312 0.000 0.627
Cl 1b 0.874 0.500 0.696
Cl 1b 0.708 0.500 0.364
Cl 1a 0.126 0.000 0.301
O 1b 0.420 0.500 0.215
O 2c 0.601 0.675 0.025
O 2c 0.389 0.823 0.997
O 1b 0.786 0.500 0.968
O 1a 0.196 0.000 0.030
O 2c 0.476 0.826 0.382
O 2c 0.538 0.322 0.589
O 1a 0.529 0.000 0.198
O 2c 0.117 0.676 0.523
O 2c 0.903 0.824 0.479
O 1b 0.306 0.500 0.470
O 1a 0.708 0.000 0.508
O 2c 0.975 0.824 0.892
O 2c 0.008 0.324 0.106
O 1a 0.028 0.000 0.705
O 1b 0.988 0.500 0.301
Zr has 6 or 7 Cl/O at 1.88–2.70 Å; B has 3 Cl/O at 1.32–1.78 Å.
Volume 15.21 Å³/atom. Energy +35.9 meV/atom.
By those neighbours, the Zr polyhedra share corners and edges with one another and form a three-dimensional network; no two B share an anion. All the bonds between cations and anions together form a three-dimensional network.

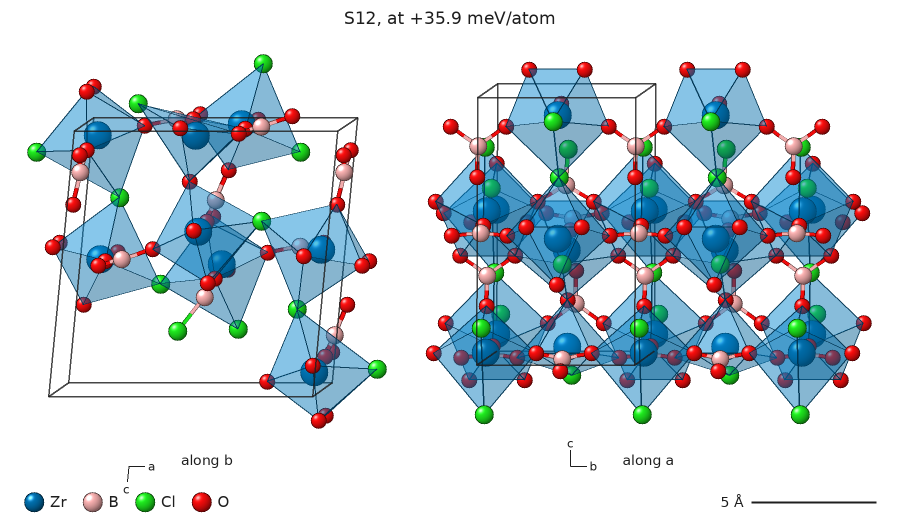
S12, at +35.9 meV/atom, seen along b (left) and along a (right), with its conventional cell outlined. Polyhedra are drawn round Zr.

S13, with 48 atoms in the cell that was calculated:
P21; a 9.788, b 7.095, c 9.798, α 90.0, β 104.6, γ 90.0
Zr 2a 0.467 0.249 0.944
Zr 2a 0.991 0.740 0.550
Zr 2a 0.054 0.234 0.019
Zr 2a 0.447 0.268 0.502
B 2a 0.025 0.480 0.748
B 2a 0.254 0.972 0.034
B 2a 0.486 0.984 0.755
B 2a 0.747 0.035 0.514
Cl 2a 0.363 0.547 0.824
Cl 2a 0.129 0.022 0.674
Cl 2a 0.166 0.534 0.137
Cl 2a 0.675 0.470 0.623
O 2a 0.110 0.945 0.013
O 2a 0.493 0.962 0.897
O 2a 0.015 0.453 0.607
O 2a 0.346 0.831 0.063
O 2a 0.286 0.161 0.023
O 2a 0.994 0.664 0.777
O 2a 0.066 0.342 0.842
O 2a 0.163 0.672 0.491
O 2a 0.221 0.342 0.473
O 2a 0.606 0.061 0.506
O 2a 0.549 0.668 0.287
O 2a 0.488 0.342 0.323
Zr has 6 or 7 Cl/O at 1.93–2.71 Å; B has 3 O at 1.32–1.40 Å.
Volume 13.72 Å³/atom. Energy +36.2 meV/atom.
By those neighbours, the Zr polyhedra share corners and edges with one another and form a three-dimensional network; no two B share an anion. All the bonds between cations and anions together form a three-dimensional network.

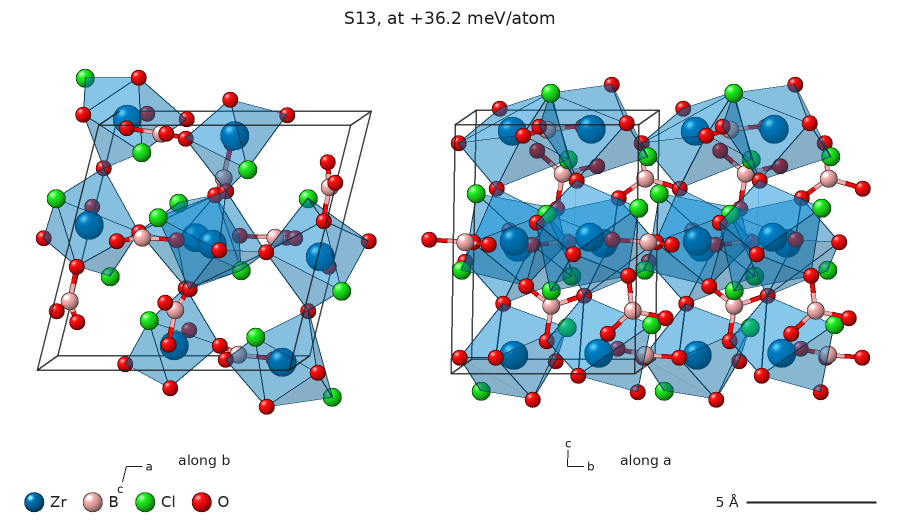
S13, at +36.2 meV/atom, seen along b (left) and along a (right), with its conventional cell outlined. Polyhedra are drawn round Zr.

S14, with 24 atoms in the cell that was calculated:
C2/m; a 15.340, b 6.381, c 10.871, α 90.0, β 134.7, γ 90.0
Zr 4i 0.311 0.000 0.536
Zr 4i 0.273 0.500 0.089
B 4i 0.740 0.000 0.812
B 4i 0.572 0.500 0.359
Cl 4i 0.537 0.000 0.800
Cl 4i 0.818 0.500 0.785
O 8j 0.645 0.325 0.411
O 8j 0.242 0.176 0.097
O 4i 0.708 0.000 0.661
O 4i 0.453 0.500 0.274
Zr has 7 Cl/O at 1.95–2.64 Å; B has 3 O at 1.34–1.39 Å.
Volume 15.74 Å³/atom. Energy +36.5 meV/atom.
By those neighbours, the Zr polyhedra share corners and edges with one another and form a three-dimensional network; no two B share an anion. All the bonds between cations and anions together form a three-dimensional network.

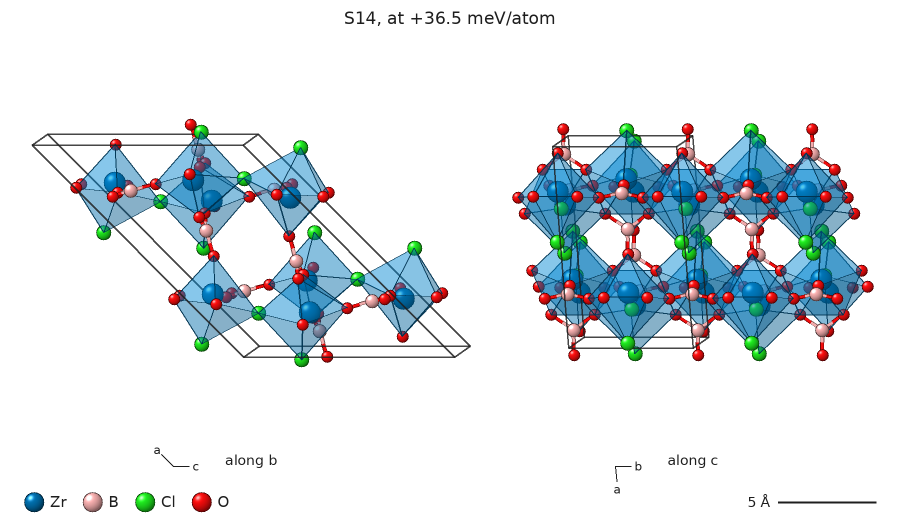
S14, at +36.5 meV/atom, seen along b (left) and along c (right), with its conventional cell outlined. Polyhedra are drawn round Zr.

S15, with 24 atoms in the cell that was calculated:
I4/m; a 10.921, b 10.921, c 6.381, α 90.0, β 90.0, γ 90.0
Zr 8h 0.813 0.275 0.000
B 8h 0.226 0.427 0.000
Cl 8h 0.035 0.209 0.000
O 16i 0.145 0.745 0.325
O 8h 0.192 0.546 0.000
Zr has 7 Cl/O at 1.95–2.63 Å; B has 3 O at 1.35–1.38 Å.
Volume 15.86 Å³/atom. Energy +36.6 meV/atom.
By those neighbours, the Zr polyhedra share corners and edges with one another and form a three-dimensional network; no two B share an anion. All the bonds between cations and anions together form a three-dimensional network.

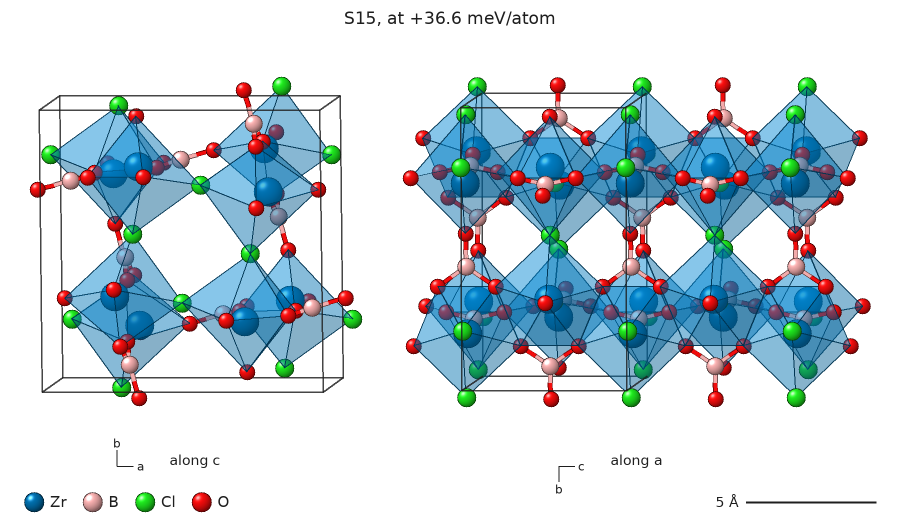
S15, at +36.6 meV/atom, seen along c (left) and along a (right), with its conventional cell outlined. Polyhedra are drawn round Zr.

S16, with 48 atoms in the cell that was calculated:
P1; a 6.374, b 10.541, c 10.617, α 83.8, β 89.3, γ 89.3
Zr 0.250 0.938 0.550
Zr 0.749 0.073 0.486
Zr 0.252 0.970 0.091
Zr 0.751 0.018 0.952
Zr 0.230 0.439 0.000
Zr 0.753 0.557 0.956
Zr 0.246 0.482 0.549
Zr 0.748 0.546 0.418
B 0.253 0.010 0.841
B 0.752 0.826 0.528
B 0.248 0.188 0.486
B 0.750 0.982 0.201
B 0.250 0.562 0.301
B 0.736 0.312 0.022
B 0.324 0.667 0.072
B 0.741 0.482 0.665
Cl 0.747 0.310 0.365
Cl 0.250 0.697 0.644
Cl 0.750 0.138 0.715
Cl 0.252 0.867 0.328
Cl 0.756 0.803 0.859
Cl 0.247 0.204 0.150
Cl 0.762 0.647 0.184
Cl 0.247 0.354 0.789
O 0.252 0.988 0.720
O 0.753 0.712 0.482
O 0.247 0.313 0.496
O 0.750 0.017 0.318
O 0.427 0.017 0.915
O 0.926 0.898 0.545
O 0.425 0.112 0.487
O 0.926 0.967 0.128
O 0.576 0.970 0.128
O 0.077 0.016 0.916
O 0.575 0.898 0.546
O 0.073 0.113 0.487
O 0.255 0.569 0.171
O 0.742 0.190 0.999
O 0.272 0.789 0.073
O 0.730 0.501 0.787
O 0.424 0.554 0.376
O 0.915 0.383 0.035
O 0.436 0.612 0.982
O 0.922 0.481 0.592
O 0.569 0.478 0.588
O 0.074 0.544 0.375
O 0.561 0.390 0.019
O 0.062 0.585 0.942
Zr has 6 or 7 Cl/O at 1.91–2.75 Å (uncounted ones from 2.79); B has 3 O at 1.32–1.45 Å.
Volume 14.78 Å³/atom. Energy +37.9 meV/atom.
By those neighbours, the Zr polyhedra share corners and edges with one another and form a three-dimensional network; the B polyhedra share corners with one another and form isolated groups. All the bonds between cations and anions together form a three-dimensional network.

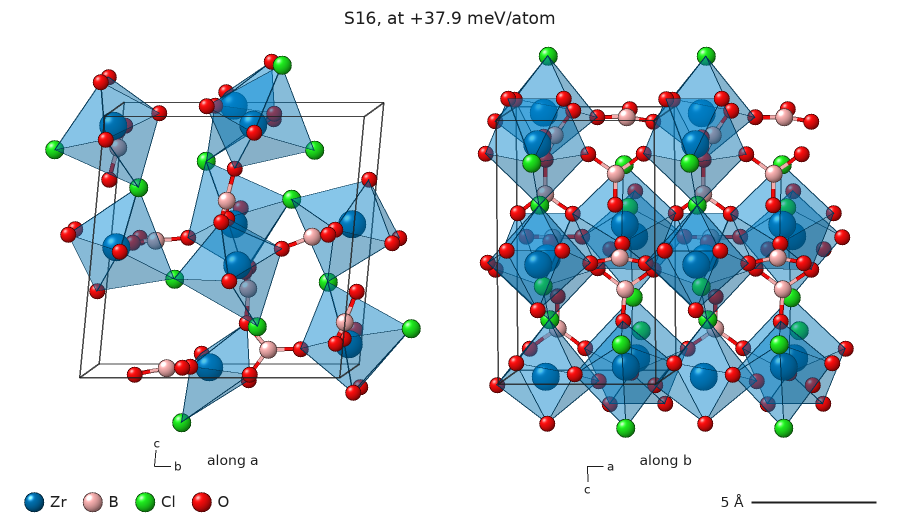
S16, at +37.9 meV/atom, seen along a (left) and along b (right), with its conventional cell outlined. Polyhedra are drawn round Zr.

S17, with 48 atoms in the cell that was calculated:
P1; a 6.361, b 7.634, c 14.414, α 91.9, β 92.0, γ 91.6
Zr 0.257 0.454 0.694
Zr 0.759 0.968 0.557
Zr 0.712 0.549 0.823
Zr 0.211 0.030 0.948
Zr 0.230 0.444 0.198
Zr 0.713 0.916 0.027
Zr 0.741 0.519 0.293
Zr 0.251 0.027 0.457
B 0.712 0.155 0.899
B 0.373 0.711 0.868
B 0.769 0.349 0.670
B 0.259 0.844 0.610
B 0.750 0.157 0.407
B 0.248 0.648 0.349
B 0.725 0.294 0.148
B 0.216 0.818 0.092
Cl 0.855 0.585 0.992
Cl 0.226 0.153 0.772
Cl 0.242 0.354 0.525
Cl 0.772 0.823 0.719
Cl 0.747 0.665 0.467
Cl 0.238 0.146 0.287
Cl 0.235 0.332 0.026
Cl 0.730 0.806 0.205
O 0.375 0.546 0.822
O 0.936 0.447 0.714
O 0.198 0.801 0.877
O 0.788 0.201 0.620
O 0.884 0.056 0.923
O 0.580 0.423 0.690
O 0.435 0.927 0.577
O 0.725 0.305 0.855
O 0.530 0.085 0.932
O 0.573 0.759 0.897
O 0.083 0.922 0.573
O 0.258 0.696 0.658
O 0.066 0.566 0.314
O 0.907 0.383 0.183
O 0.255 0.795 0.402
O 0.718 0.144 0.099
O 0.925 0.073 0.441
O 0.553 0.385 0.182
O 0.394 0.884 0.052
O 0.748 0.298 0.357
O 0.574 0.082 0.446
O 0.418 0.566 0.313
O 0.048 0.914 0.061
O 0.215 0.676 0.144
Zr has 6 to 8 Cl/O at 1.92–2.74 Å; B has 3 O at 1.32–1.40 Å.
Volume 14.56 Å³/atom. Energy +38.7 meV/atom.
By those neighbours, the Zr polyhedra share corners and edges with one another and form a three-dimensional network; no two B share an anion. All the bonds between cations and anions together form a three-dimensional network.

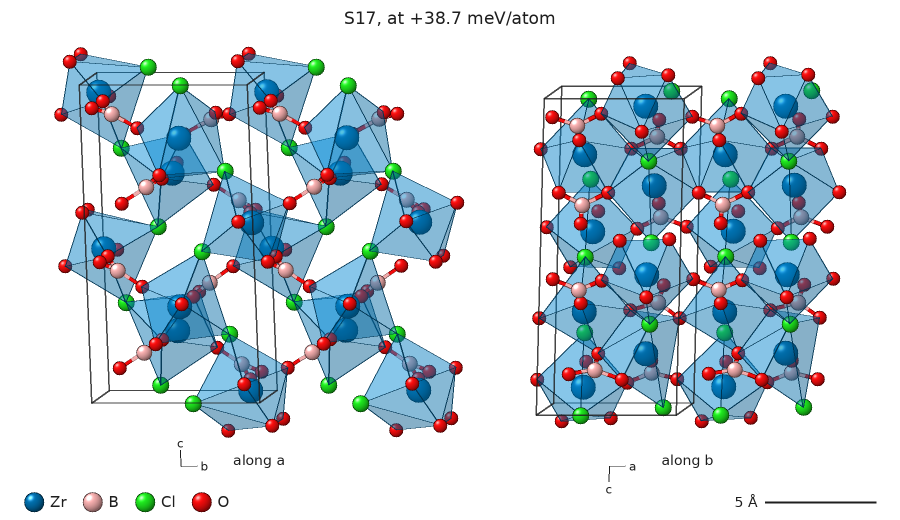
S17, at +38.7 meV/atom, seen along a (left) and along b (right), with its conventional cell outlined. Polyhedra are drawn round Zr.

S18, with 48 atoms in the cell that was calculated:
P1; a 9.103, b 9.135, c 9.780, α 111.2, β 111.2, γ 102.3
Zr 0.261 0.489 0.703
Zr 0.510 0.246 0.829
Zr 0.950 0.711 0.204
Zr 0.297 0.556 0.309
Zr 0.745 0.986 0.677
Zr 0.009 0.741 0.802
Zr 0.448 0.207 0.193
Zr 0.805 0.064 0.306
B 0.110 0.134 0.038
B 0.801 0.107 0.990
B 0.908 0.876 0.521
B 0.362 0.887 0.498
B 0.623 0.643 0.022
B 0.127 0.599 0.987
B 0.409 0.372 0.524
B 0.862 0.388 0.480
Cl 0.092 0.041 0.327
Cl 0.719 0.742 0.781
Cl 0.253 0.777 0.717
Cl 0.966 0.440 0.217
Cl 0.571 0.550 0.310
Cl 0.202 0.247 0.778
Cl 0.760 0.269 0.700
Cl 0.472 0.931 0.188
O 0.168 0.007 0.001
O 0.383 0.037 0.607
O 0.494 0.826 0.511
O 0.232 0.290 0.160
O 0.668 0.096 0.859
O 0.929 0.883 0.671
O 0.322 0.481 0.501
O 0.955 0.780 0.422
O 0.214 0.763 0.356
O 0.022 0.687 0.011
O 0.210 0.545 0.088
O 0.464 0.621 0.928
O 0.689 0.516 0.004
O 0.876 0.543 0.578
O 0.992 0.327 0.506
O 0.750 0.800 0.152
O 0.136 0.581 0.845
O 0.423 0.361 0.666
O 0.816 0.975 0.486
O 0.462 0.291 0.422
O 0.712 0.262 0.340
O 0.486 0.217 0.010
O 0.796 0.085 0.113
O 0.939 0.110 0.951
Zr has 6 or 7 Cl/O at 1.93–2.76 Å; B has 3 O at 1.31–1.43 Å.
Volume 13.53 Å³/atom. Energy +39.6 meV/atom.
By those neighbours, the Zr polyhedra share corners and edges with one another and form a three-dimensional network; the B polyhedra share corners with one another and form isolated groups. All the bonds between cations and anions together form a three-dimensional network.

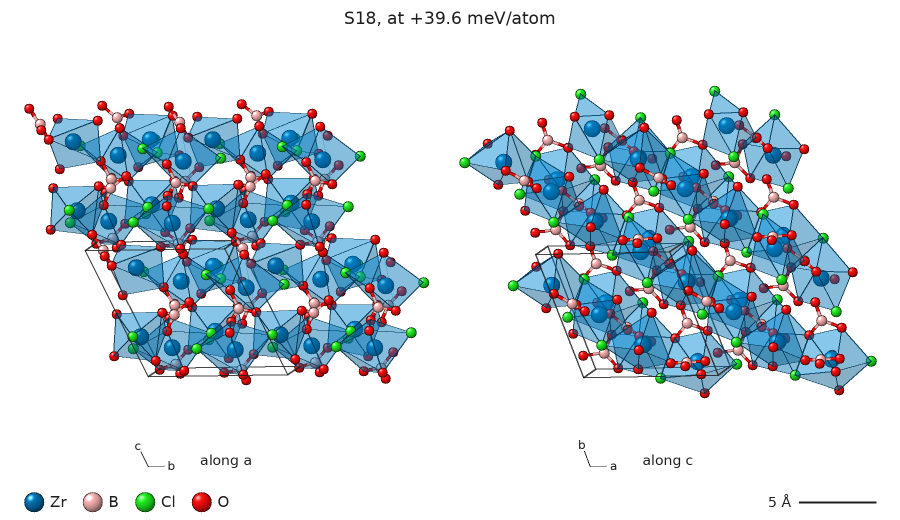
S18, at +39.6 meV/atom, seen along a (left) and along c (right), with its conventional cell outlined. Polyhedra are drawn round Zr.

S19, with 48 atoms in the cell that was calculated:
Cm; a 14.325, b 12.716, c 8.002, α 90.0, β 90.6, γ 90.0
Zr 2a 0.383 0.500 0.618
Zr 4b 0.081 0.253 0.030
Zr 4b 0.825 0.250 0.460
Zr 2a 0.188 0.500 0.954
Zr 2a 0.929 0.500 0.522
Zr 2a 0.678 0.500 0.953
B 4b 0.222 0.753 0.824
B 2a 0.280 0.500 0.333
B 4b 0.966 0.251 0.674
B 2a 0.534 0.500 0.140
B 2a 0.780 0.500 0.322
B 2a 0.039 0.500 0.164
Cl 4b 0.157 0.757 0.324
Cl 2a 0.567 0.500 0.705
Cl 4b 0.913 0.245 0.175
Cl 2a 0.505 0.500 0.352
Cl 2a 0.841 0.500 0.815
Cl 2a 0.089 0.500 0.673
O 2a 0.305 0.500 0.804
O 4b 0.302 0.412 0.427
O 4b 0.941 0.336 0.574
O 2a 0.251 0.500 0.173
O 4b 0.014 0.257 0.818
O 4b 0.693 0.339 0.913
O 4b 0.925 0.161 0.611
O 4b 0.059 0.089 0.064
O 4b 0.759 0.257 0.672
O 4b 0.195 0.664 0.910
O 4b 0.814 0.412 0.405
O 2a 0.733 0.500 0.177
O 4b 0.070 0.588 0.083
O 2a 0.992 0.500 0.310
Zr has 6 or 7 Cl/O at 1.86–2.73 Å (uncounted ones from 2.77); B has 3 Cl/O at 1.33–1.75 Å.
Volume 15.18 Å³/atom. Energy +40.1 meV/atom.
By those neighbours, the Zr polyhedra share corners and edges with one another and form a three-dimensional network; no two B share an anion. All the bonds between cations and anions together form a three-dimensional network.

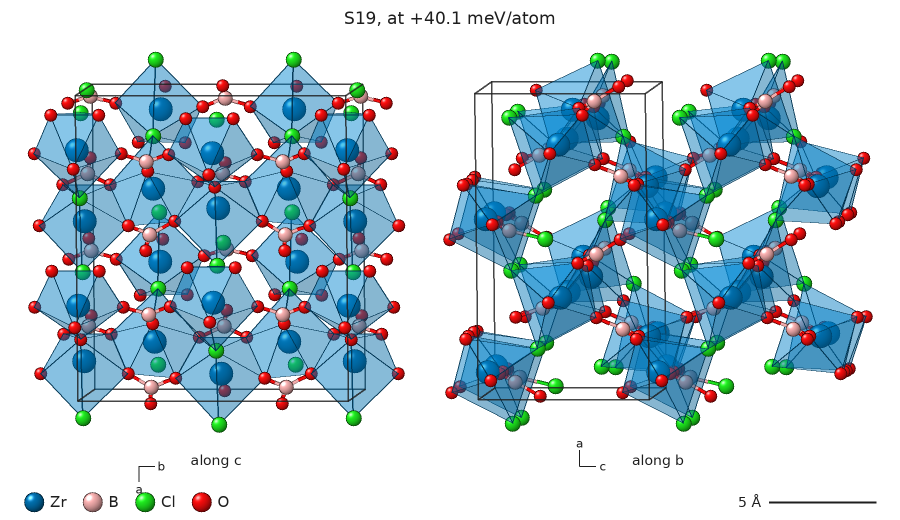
S19, at +40.1 meV/atom, seen along c (left) and along b (right), with its conventional cell outlined. Polyhedra are drawn round Zr.

S20, with 24 atoms in the cell that was calculated:
C2/c; a 9.887, b 9.855, c 5.711, α 90.0, β 93.7, γ 90.0
Zr 8f 0.366 0.610 0.020
B 8f 0.126 0.429 0.704
Cl 8f 0.896 0.775 0.932
O 4e 0.000 0.471 0.750
O 4e 0.000 0.981 0.250
O 8f 0.240 0.510 0.748
O 8f 0.839 0.314 0.911
Zr has 8 Cl/O at 2.12–2.61 Å; B has 3 O at 1.36–1.39 Å.
Volume 11.57 Å³/atom. Energy +40.4 meV/atom.

S21, with 48 atoms in the cell that was calculated:
P1; a 7.906, b 9.469, c 9.470, α 95.4, β 90.4, γ 90.6
Zr 0.445 0.349 0.923
Zr 0.946 0.433 0.326
Zr 0.515 0.675 0.076
Zr 0.030 0.583 0.674
Zr 0.449 0.834 0.424
Zr 0.950 0.930 0.824
Zr 0.522 0.179 0.575
Zr 0.018 0.086 0.171
B 0.142 0.782 0.982
B 0.731 0.394 0.795
B 0.326 0.528 0.235
B 0.858 0.253 0.001
B 0.149 0.283 0.473
B 0.646 0.983 0.272
B 0.326 0.033 0.728
B 0.817 0.727 0.529
Cl 0.651 0.857 0.905
Cl 0.158 0.401 0.852
Cl 0.327 0.157 0.095
Cl 0.821 0.610 0.156
Cl 0.649 0.350 0.395
Cl 0.147 0.912 0.348
Cl 0.326 0.658 0.603
Cl 0.829 0.094 0.640
O 0.592 0.347 0.718
O 0.410 0.649 0.288
O 0.842 0.488 0.757
O 0.170 0.492 0.272
O 0.056 0.903 0.032
O 0.415 0.464 0.122
O 0.910 0.296 0.135
O 0.286 0.737 0.035
O 0.064 0.725 0.858
O 0.532 0.539 0.903
O 0.918 0.122 0.958
O 0.741 0.324 0.925
O 0.562 0.863 0.219
O 0.412 0.154 0.783
O 0.793 0.032 0.226
O 0.175 0.988 0.769
O 0.065 0.401 0.530
O 0.408 0.976 0.607
O 0.903 0.780 0.650
O 0.299 0.240 0.516
O 0.062 0.228 0.352
O 0.564 0.038 0.394
O 0.900 0.607 0.474
O 0.671 0.775 0.484
Zr has 7 Cl/O at 1.93–2.72 Å; B has 3 O at 1.32–1.45 Å.
Volume 14.70 Å³/atom. Energy +41.2 meV/atom.

S22, with 48 atoms in the cell that was calculated:
P1; a 6.339, b 7.206, c 16.097, α 93.8, β 94.2, γ 93.5
Zr 0.250 0.409 0.234
Zr 0.766 0.610 0.267
Zr 0.203 0.873 0.023
Zr 0.813 0.127 0.468
Zr 0.467 0.361 0.815
Zr 0.936 0.513 0.670
Zr 0.316 0.953 0.516
Zr 0.709 0.066 0.992
B 0.304 0.228 0.414
B 0.735 0.294 0.174
B 0.279 0.720 0.332
B 0.711 0.776 0.083
B 0.214 0.189 0.948
B 0.625 0.240 0.634
B 0.193 0.672 0.834
B 0.809 0.827 0.554
Cl 0.808 0.969 0.322
Cl 0.220 0.055 0.172
Cl 0.816 0.467 0.413
Cl 0.204 0.541 0.087
Cl 0.608 0.020 0.831
Cl 0.146 0.236 0.712
Cl 0.730 0.420 0.939
Cl 0.266 0.622 0.593
O 0.275 0.311 0.343
O 0.732 0.186 0.104
O 0.274 0.817 0.405
O 0.733 0.701 0.156
O 0.490 0.161 0.445
O 0.918 0.367 0.218
O 0.454 0.647 0.297
O 0.879 0.836 0.039
O 0.529 0.835 0.044
O 0.142 0.179 0.463
O 0.565 0.371 0.209
O 0.099 0.652 0.283
O 0.241 0.312 0.891
O 0.788 0.278 0.582
O 0.180 0.754 0.912
O 0.795 0.699 0.610
O 0.382 0.111 0.988
O 0.653 0.359 0.707
O 0.383 0.610 0.810
O 0.990 0.931 0.539
O 0.641 0.884 0.506
O 0.028 0.105 0.970
O 0.469 0.109 0.615
O 0.021 0.643 0.777
Zr has 6 or 7 Cl/O at 1.91–2.77 Å; B has 3 O at 1.33–1.41 Å.
Volume 15.21 Å³/atom. Energy +41.8 meV/atom.

S23, with 24 atoms in the cell that was calculated:
Cc; a 15.051, b 4.102, c 11.493, α 90.0, β 103.0, γ 90.0
Zr 4a 0.024 0.304 0.229
Zr 4a 0.106 0.810 0.450
B 4a 0.312 0.957 0.216
B 4a 0.224 0.455 0.181
Cl 4a 0.265 0.784 0.453
Cl 4a 0.453 0.662 0.007
O 4a 0.398 0.844 0.238
O 4a 0.136 0.333 0.137
O 4a 0.049 0.805 0.270
O 4a 0.090 0.304 0.409
O 4a 0.297 0.277 0.238
O 4a 0.235 0.778 0.166
Zr has 6 Cl/O at 1.94–2.60 Å; B has 3 O at 1.35–1.39 Å.
Volume 14.40 Å³/atom. Energy +42.0 meV/atom.

S24, with 12 atoms in the cell that was calculated:
P1; a 4.104, b 6.014, c 7.759, α 97.9, β 104.5, γ 106.4
Zr 0.501 0.458 0.482
Zr 0.259 0.899 0.646
B 0.431 0.435 0.056
B 0.816 0.365 0.880
Cl 0.421 0.910 0.964
Cl 0.122 0.014 0.340
O 0.420 0.477 0.229
O 0.573 0.274 0.706
O 0.061 0.539 0.530
O 0.713 0.816 0.615
O 0.754 0.479 0.026
O 0.139 0.338 0.902
Zr has 6 Cl/O at 1.93–2.60 Å; B has 3 O at 1.35–1.39 Å.
Volume 14.44 Å³/atom. Energy +42.3 meV/atom.

S25, with 12 atoms in the cell that was calculated:
P1; a 4.078, b 5.840, c 7.743, α 102.3, β 103.8, γ 102.4
Zr 0.449 0.471 0.244
Zr 0.161 0.934 0.422
B 0.790 0.358 0.631
B 0.393 0.410 0.812
Cl 0.004 0.034 0.113
Cl 0.337 0.882 0.728
O 0.624 0.837 0.384
O 0.002 0.568 0.291
O 0.363 0.458 0.983
O 0.553 0.290 0.457
O 0.106 0.304 0.648
O 0.718 0.455 0.787
Zr has 6 Cl/O at 1.95–2.62 Å (uncounted ones from 2.56); B has 3 O at 1.33–1.42 Å.
Volume 14.00 Å³/atom. Energy +42.5 meV/atom.

S26, with 24 atoms in the cell that was calculated:
Pnma; a 7.769, b 6.196, c 6.806, α 90.0, β 90.0, γ 90.0
Zr 4c 0.082 0.250 0.433
B 4c 0.908 0.250 0.773
Cl 4c 0.232 0.250 0.108
O 8d 0.969 0.067 0.675
O 4c 0.803 0.250 0.930
Zr has 7 Cl/O at 1.96–2.73 Å; B has 3 O at 1.35–1.39 Å.
Volume 13.65 Å³/atom. Energy +42.5 meV/atom.

S27, with 24 atoms in the cell that was calculated:
P-1; a 5.963, b 6.392, c 9.723, α 94.4, β 103.0, γ 93.3
Zr 2i 0.439 0.787 0.851
Zr 2i 0.143 0.272 0.829
B 2i 0.613 0.297 0.850
B 2i 0.998 0.774 0.879
Cl 2i 0.886 0.744 0.416
Cl 2i 0.528 0.178 0.379
O 2i 0.107 0.937 0.828
O 2i 0.193 0.223 0.066
O 2i 0.522 0.538 0.162
O 2i 0.503 0.136 0.909
O 2i 0.812 0.276 0.814
O 2i 0.864 0.394 0.116
Zr has 7 Cl/O at 1.95–2.35 Å; B has 3 O at 1.32–1.42 Å.
Volume 14.95 Å³/atom. Energy +42.9 meV/atom.

S28, with 12 atoms in the cell that was calculated:
P-1; a 5.290, b 5.688, c 5.967, α 68.9, β 87.5, γ 83.6
Zr 2i 0.224 0.634 0.607
B 2i 0.246 0.657 0.143
Cl 2i 0.762 0.886 0.638
O 2i 0.259 0.682 0.913
O 2i 0.547 0.366 0.712
O 2i 0.021 0.646 0.276
Zr has 7 Cl/O at 1.96–2.72 Å; B has 3 O at 1.33–1.40 Å.
Volume 13.87 Å³/atom. Energy +43.7 meV/atom.

S29, with 24 atoms in the cell that was calculated:
Cmcm; a 9.466, b 11.749, c 6.414, α 90.0, β 90.0, γ 90.0
Zr 8g 0.239 0.180 0.250
B 8g 0.807 0.096 0.750
Cl 4c 0.500 0.113 0.250
Cl 4c 0.500 0.779 0.250
O 8g 0.191 0.017 0.250
O 16h 0.800 0.165 0.576
Zr has 7 Cl/O at 1.97–2.59 Å; B has 3 O at 1.33–1.39 Å.
Volume 14.86 Å³/atom. Energy +44.1 meV/atom.

S30, with 12 atoms in the cell that was calculated:
C2/m; a 8.954, b 6.310, c 5.839, α 90.0, β 123.7, γ 90.0
Zr 4i 0.721 0.500 0.333
B 4i 0.667 0.500 0.747
Cl 4i 0.956 0.500 0.212
O 8j 0.300 0.677 0.358
O 4i 0.577 0.500 0.879
Zr has 8 Cl/O at 2.14–2.63 Å; B has 3 O at 1.38–1.39 Å.
Volume 11.44 Å³/atom. Energy +44.2 meV/atom.

S31, with 12 atoms in the cell that was calculated:
P-1; a 5.165, b 5.634, c 5.985, α 70.1, β 89.8, γ 89.6
Zr 2i 0.752 0.860 0.392
B 2i 0.250 0.161 0.146
Cl 2i 0.751 0.377 0.633
O 2i 0.470 0.143 0.285
O 2i 0.251 0.185 0.918
O 2i 0.028 0.144 0.284
Zr has 6 Cl/O at 1.95–2.61 Å; B has 3 O at 1.33–1.39 Å.
Volume 13.65 Å³/atom. Energy +44.5 meV/atom.

S32, with 48 atoms in the cell that was calculated:
P1; a 6.378, b 7.151, c 15.536, α 90.9, β 90.6, γ 91.5
Zr 0.763 0.603 0.228
Zr 0.261 0.411 0.268
Zr 0.755 0.094 0.014
Zr 0.278 0.910 0.482
Zr 0.750 0.583 0.720
Zr 0.244 0.406 0.768
Zr 0.735 0.188 0.544
Zr 0.250 0.903 0.977
B 0.723 0.806 0.416
B 0.263 0.701 0.165
B 0.759 0.335 0.343
B 0.257 0.195 0.081
B 0.747 0.797 0.911
B 0.257 0.702 0.667
B 0.744 0.305 0.829
B 0.221 0.199 0.580
Cl 0.215 0.059 0.335
Cl 0.768 0.940 0.163
Cl 0.339 0.571 0.420
Cl 0.770 0.442 0.081
Cl 0.917 0.703 0.488
Cl 0.240 0.060 0.828
Cl 0.737 0.948 0.668
Cl 0.245 0.555 0.920
O 0.737 0.759 0.334
O 0.256 0.791 0.091
O 0.751 0.275 0.423
O 0.252 0.281 0.159
O 0.597 0.921 0.458
O 0.090 0.640 0.212
O 0.589 0.374 0.290
O 0.082 0.135 0.035
O 0.434 0.132 0.041
O 0.439 0.630 0.204
O 0.940 0.399 0.302
O 0.743 0.407 0.613
O 0.747 0.704 0.838
O 0.277 0.800 0.595
O 0.747 0.217 0.904
O 0.209 0.290 0.654
O 0.572 0.868 0.953
O 0.074 0.640 0.704
O 0.566 0.361 0.787
O 0.056 0.113 0.534
O 0.406 0.157 0.540
O 0.924 0.865 0.956
O 0.425 0.628 0.709
O 0.921 0.369 0.788
Zr has 5 or 7 Cl/O at 1.89–2.75 Å (uncounted ones from 2.45); B has 3 Cl/O at 1.31–1.83 Å.
Volume 14.75 Å³/atom. Energy +44.5 meV/atom.

S33, with 48 atoms in the cell that was calculated:
P1; a 6.321, b 7.041, c 16.097, α 93.6, β 95.0, γ 92.8
Zr 0.257 0.405 0.233
Zr 0.773 0.611 0.266
Zr 0.202 0.870 0.019
Zr 0.827 0.130 0.474
Zr 0.445 0.363 0.807
Zr 0.968 0.508 0.683
Zr 0.333 0.946 0.518
Zr 0.704 0.068 0.988
B 0.315 0.227 0.415
B 0.741 0.292 0.172
B 0.288 0.721 0.331
B 0.714 0.774 0.080
B 0.207 0.197 0.945
B 0.634 0.247 0.636
B 0.124 0.663 0.830
B 0.832 0.820 0.559
Cl 0.813 0.972 0.325
Cl 0.224 0.045 0.169
Cl 0.826 0.473 0.414
Cl 0.205 0.534 0.084
Cl 0.581 0.016 0.828
Cl 0.135 0.187 0.716
Cl 0.710 0.428 0.931
Cl 0.285 0.606 0.590
O 0.284 0.305 0.342
O 0.737 0.190 0.099
O 0.288 0.816 0.405
O 0.738 0.702 0.154
O 0.503 0.162 0.448
O 0.925 0.363 0.217
O 0.460 0.648 0.294
O 0.879 0.832 0.035
O 0.529 0.832 0.040
O 0.154 0.179 0.464
O 0.571 0.366 0.208
O 0.105 0.653 0.282
O 0.235 0.327 0.890
O 0.803 0.284 0.588
O 0.183 0.746 0.907
O 0.828 0.694 0.617
O 0.376 0.116 0.987
O 0.657 0.362 0.711
O 0.274 0.586 0.778
O 0.010 0.928 0.543
O 0.660 0.879 0.512
O 0.021 0.106 0.963
O 0.477 0.116 0.615
O 0.923 0.643 0.792
Zr has 6 or 7 Cl/O at 1.92–2.75 Å; B has 3 O at 1.32–1.43 Å.
Volume 14.82 Å³/atom. Energy +44.5 meV/atom.

S34, with 48 atoms in the cell that was calculated:
P1; a 5.782, b 6.403, c 18.351, α 91.4, β 94.2, γ 90.0
Zr 0.756 0.522 0.809
Zr 0.232 0.980 0.196
Zr 0.514 0.022 0.815
Zr 0.477 0.480 0.197
Zr 0.023 0.992 0.365
Zr 0.973 0.510 0.641
Zr 0.772 0.492 0.367
Zr 0.216 0.010 0.644
B 0.976 0.021 0.800
B 0.297 0.520 0.792
B 0.028 0.481 0.216
B 0.691 0.981 0.215
B 0.248 0.491 0.363
B 0.563 0.991 0.357
B 0.764 0.010 0.648
B 0.429 0.510 0.649
Cl 0.108 0.969 0.073
Cl 0.926 0.530 0.927
Cl 0.536 0.473 0.072
Cl 0.154 0.028 0.892
Cl 0.938 0.501 0.506
Cl 0.652 0.029 0.941
Cl 0.205 0.000 0.496
Cl 0.440 0.498 0.457
O 0.428 0.347 0.806
O 0.912 0.984 0.250
O 0.822 0.483 0.249
O 0.822 0.198 0.796
O 0.164 0.018 0.749
O 0.153 0.304 0.200
O 0.822 0.843 0.796
O 0.153 0.655 0.200
O 0.558 0.806 0.201
O 0.428 0.696 0.806
O 0.080 0.518 0.754
O 0.558 0.154 0.200
O 0.700 0.818 0.372
O 0.648 0.513 0.682
O 0.892 0.185 0.632
O 0.092 0.668 0.363
O 0.431 0.488 0.313
O 0.294 0.335 0.635
O 0.092 0.314 0.363
O 0.294 0.684 0.635
O 0.892 0.833 0.632
O 0.700 0.166 0.372
O 0.347 0.988 0.321
O 0.559 0.012 0.678
Zr has 7 or 8 Cl/O at 1.98–2.71 Å (uncounted ones from 2.55); B has 3 or 4 Cl/O at 1.34–1.98 Å.
Volume 14.11 Å³/atom. Energy +44.5 meV/atom.

S35, with 48 atoms in the cell that was calculated:
P1; a 7.146, b 7.768, c 12.784, α 90.3, β 91.3, γ 90.6
Zr 0.100 0.034 0.125
Zr 0.920 0.963 0.378
Zr 0.592 0.460 0.128
Zr 0.411 0.544 0.376
Zr 0.176 0.087 0.621
Zr 0.885 0.961 0.883
Zr 0.576 0.435 0.626
Zr 0.395 0.534 0.873
B 0.295 0.655 0.123
B 0.801 0.835 0.129
B 0.210 0.168 0.369
B 0.700 0.331 0.376
B 0.328 0.688 0.625
B 0.794 0.817 0.600
B 0.181 0.157 0.871
B 0.691 0.338 0.880
Cl 0.447 0.153 0.124
Cl 0.066 0.660 0.367
Cl 0.571 0.846 0.379
Cl 0.937 0.332 0.126
Cl 0.041 0.667 0.858
Cl 0.538 0.836 0.908
Cl 0.935 0.329 0.623
Cl 0.702 0.971 0.703
O 0.640 0.424 0.290
O 0.348 0.560 0.038
O 0.154 0.088 0.458
O 0.870 0.922 0.215
O 0.372 0.582 0.213
O 0.621 0.401 0.464
O 0.866 0.917 0.041
O 0.288 0.323 0.365
O 0.206 0.805 0.121
O 0.801 0.188 0.375
O 0.709 0.686 0.128
O 0.146 0.073 0.284
O 0.392 0.233 0.627
O 0.625 0.412 0.789
O 0.373 0.592 0.537
O 0.127 0.076 0.961
O 0.379 0.596 0.714
O 0.625 0.427 0.965
O 0.906 0.906 0.538
O 0.273 0.308 0.866
O 0.267 0.849 0.626
O 0.783 0.190 0.888
O 0.733 0.660 0.610
O 0.106 0.069 0.785
Zr has 5 or 7 Cl/O at 1.91–2.75 Å (uncounted ones from 2.58); B has 3 Cl/O at 1.29–1.91 Å.
Volume 14.78 Å³/atom. Energy +44.9 meV/atom.

S36, with 48 atoms in the cell that was calculated:
P1; a 6.352, b 10.422, c 10.536, α 91.8, β 90.7, γ 90.2
Zr 0.236 0.419 0.974
Zr 0.744 0.525 0.566
Zr 0.737 0.550 0.029
Zr 0.243 0.428 0.441
Zr 0.654 0.092 0.533
Zr 0.731 0.008 0.066
Zr 0.222 0.897 0.469
Zr 0.227 0.957 0.933
B 0.737 0.470 0.321
B 0.237 0.665 0.029
B 0.735 0.303 0.976
B 0.243 0.505 0.683
B 0.721 0.975 0.817
B 0.281 0.192 0.504
B 0.739 0.833 0.498
B 0.232 0.005 0.182
Cl 0.740 0.778 0.149
Cl 0.242 0.336 0.206
Cl 0.238 0.190 0.858
Cl 0.740 0.631 0.800
Cl 0.766 0.295 0.674
Cl 0.231 0.825 0.705
Cl 0.221 0.680 0.363
Cl 0.753 0.113 0.299
O 0.062 0.588 0.038
O 0.913 0.378 0.970
O 0.231 0.788 0.003
O 0.732 0.180 0.003
O 0.913 0.462 0.399
O 0.560 0.380 0.969
O 0.421 0.494 0.609
O 0.740 0.477 0.196
O 0.560 0.483 0.395
O 0.414 0.590 0.035
O 0.071 0.511 0.603
O 0.237 0.492 0.808
O 0.315 0.073 0.554
O 0.906 0.919 0.495
O 0.103 0.257 0.488
O 0.754 0.707 0.521
O 0.904 0.960 0.887
O 0.552 0.896 0.480
O 0.409 0.011 0.109
O 0.706 0.017 0.699
O 0.551 0.955 0.894
O 0.465 0.251 0.473
O 0.056 0.012 0.104
O 0.228 0.983 0.307
Zr has 6 to 8 Cl/O at 1.92–2.78 Å (uncounted ones from 2.44); B has 3 O at 1.33–1.39 Å.
Volume 14.52 Å³/atom. Energy +45.6 meV/atom.

S37, with 48 atoms in the cell that was calculated:
P1; a 6.363, b 7.402, c 15.539, α 89.2, β 89.8, γ 90.0
Zr 0.751 0.916 0.525
Zr 0.252 0.090 0.980
Zr 0.754 0.415 0.736
Zr 0.253 0.600 0.772
Zr 0.753 0.905 0.020
Zr 0.250 0.109 0.489
Zr 0.748 0.420 0.234
Zr 0.280 0.569 0.257
B 0.752 0.704 0.833
B 0.752 0.197 0.919
B 0.251 0.811 0.586
B 0.255 0.313 0.673
B 0.931 0.759 0.350
B 0.752 0.198 0.419
B 0.252 0.794 0.076
B 0.247 0.286 0.166
Cl 0.752 0.581 0.584
Cl 0.254 0.936 0.828
Cl 0.252 0.431 0.918
Cl 0.748 0.079 0.669
Cl 0.758 0.566 0.079
Cl 0.192 0.914 0.342
Cl 0.265 0.425 0.417
Cl 0.761 0.055 0.166
O 0.430 0.378 0.714
O 0.929 0.636 0.792
O 0.075 0.884 0.548
O 0.576 0.131 0.960
O 0.577 0.636 0.792
O 0.077 0.377 0.712
O 0.929 0.129 0.959
O 0.254 0.709 0.657
O 0.751 0.800 0.904
O 0.259 0.218 0.600
O 0.752 0.295 0.846
O 0.427 0.877 0.543
O 0.434 0.341 0.205
O 0.963 0.630 0.295
O 0.078 0.862 0.033
O 0.573 0.121 0.455
O 0.574 0.618 0.276
O 0.077 0.359 0.208
O 0.924 0.143 0.468
O 0.248 0.697 0.148
O 0.798 0.804 0.410
O 0.242 0.194 0.093
O 0.760 0.288 0.345
O 0.429 0.865 0.036
Zr has 6 or 7 Cl/O at 1.91–2.75 Å; B has 2 or 3 O at 1.30–1.40 Å.
Volume 15.25 Å³/atom. Energy +45.7 meV/atom.

S38, with 48 atoms in the cell that was calculated:
P1; a 6.364, b 7.808, c 14.438, α 90.8, β 91.5, γ 90.6
Zr 0.288 0.454 0.710
Zr 0.772 0.953 0.559
Zr 0.742 0.574 0.849
Zr 0.234 0.030 0.954
Zr 0.243 0.450 0.202
Zr 0.740 0.930 0.038
Zr 0.750 0.521 0.296
Zr 0.269 0.026 0.459
B 0.735 0.175 0.916
B 0.224 0.658 0.848
B 0.734 0.321 0.661
B 0.276 0.823 0.605
B 0.769 0.167 0.417
B 0.253 0.658 0.347
B 0.739 0.305 0.152
B 0.241 0.817 0.094
Cl 0.204 0.163 0.775
Cl 0.353 0.329 0.543
Cl 0.756 0.817 0.726
Cl 0.931 0.458 0.609
Cl 0.753 0.691 0.452
Cl 0.250 0.159 0.294
Cl 0.239 0.332 0.030
Cl 0.746 0.808 0.208
O 0.751 0.716 0.956
O 0.063 0.557 0.810
O 0.205 0.812 0.887
O 0.745 0.158 0.638
O 0.911 0.077 0.936
O 0.608 0.405 0.718
O 0.446 0.908 0.570
O 0.742 0.341 0.896
O 0.554 0.079 0.932
O 0.413 0.581 0.830
O 0.094 0.901 0.574
O 0.290 0.678 0.653
O 0.075 0.573 0.314
O 0.919 0.393 0.186
O 0.255 0.806 0.396
O 0.734 0.160 0.105
O 0.950 0.101 0.458
O 0.566 0.393 0.187
O 0.416 0.893 0.057
O 0.759 0.309 0.367
O 0.599 0.071 0.445
O 0.426 0.574 0.314
O 0.068 0.909 0.065
O 0.239 0.671 0.141
Zr has 5 to 7 Cl/O at 1.89–2.68 Å (uncounted ones from 2.42); B has 3 Cl/O at 1.31–1.82 Å.
Volume 14.94 Å³/atom. Energy +45.7 meV/atom.

S39, with 24 atoms in the cell that was calculated:
Cmc21; a 6.296, b 8.994, c 9.591, α 90.0, β 90.0, γ 90.0
Zr 4a 0.500 0.381 0.917
Zr 4a 0.500 0.835 0.074
B 4a 0.500 0.808 0.629
B 4a 0.500 0.987 0.338
Cl 4a 0.500 0.439 0.653
Cl 4a 0.500 0.669 0.859
O 8b 0.323 0.738 0.576
O 8b 0.680 0.045 0.417
O 4a 0.500 0.174 0.805
O 4a 0.500 0.049 0.187
Zr has 8 Cl/O at 2.12–2.78 Å; B has 3 or 4 O at 1.38–1.55 Å.
Volume 11.31 Å³/atom. Energy +46.0 meV/atom.

S40, with 48 atoms in the cell that was calculated:
P1; a 6.364, b 7.756, c 14.816, α 90.8, β 90.0, γ 90.2
Zr 0.945 0.483 0.285
Zr 0.410 0.956 0.459
Zr 0.412 0.533 0.212
Zr 0.919 0.044 0.046
Zr 0.917 0.466 0.803
Zr 0.419 0.964 0.954
Zr 0.417 0.536 0.709
Zr 0.909 0.026 0.556
B 0.419 0.170 0.098
B 0.911 0.673 0.145
B 0.591 0.306 0.383
B 0.911 0.839 0.405
B 0.412 0.163 0.603
B 0.918 0.656 0.657
B 0.417 0.337 0.852
B 0.918 0.845 0.901
Cl 0.424 0.672 0.030
Cl 0.927 0.171 0.212
Cl 0.854 0.324 0.462
Cl 0.420 0.845 0.292
Cl 0.409 0.665 0.540
Cl 0.916 0.164 0.718
Cl 0.919 0.346 0.967
Cl 0.416 0.839 0.783
O 0.097 0.596 0.173
O 0.238 0.453 0.312
O 0.907 0.819 0.098
O 0.455 0.191 0.408
O 0.243 0.086 0.064
O 0.626 0.414 0.317
O 0.735 0.914 0.444
O 0.420 0.315 0.146
O 0.596 0.088 0.064
O 0.740 0.592 0.183
O 0.086 0.923 0.440
O 0.910 0.701 0.352
O 0.093 0.574 0.689
O 0.241 0.421 0.818
O 0.922 0.803 0.610
O 0.417 0.191 0.897
O 0.231 0.092 0.565
O 0.593 0.421 0.819
O 0.743 0.930 0.932
O 0.419 0.311 0.649
O 0.583 0.068 0.574
O 0.740 0.577 0.688
O 0.095 0.926 0.933
O 0.917 0.695 0.854
Zr has 6 or 7 Cl/O at 1.91–2.74 Å; B has 2 or 3 O at 1.29–1.39 Å.
Volume 15.23 Å³/atom. Energy +46.1 meV/atom.

S41, with 24 atoms in the cell that was calculated:
Cc; a 11.560, b 4.101, c 15.097, α 90.0, β 102.6, γ 90.0
Zr 4a 0.943 0.739 0.777
Zr 4a 0.224 0.734 0.696
B 4a 0.450 0.108 0.989
B 4a 0.985 0.889 0.576
Cl 4a 0.214 0.732 0.537
Cl 4a 0.167 0.722 0.849
O 4a 0.429 0.219 0.903
O 4a 0.033 0.771 0.663
O 4a 0.904 0.237 0.754
O 4a 0.263 0.236 0.711
O 4a 0.997 0.213 0.565
O 4a 0.928 0.712 0.504
Zr has 6 Cl/O at 1.93–2.59 Å; B has 3 O at 1.35–1.40 Å.
Volume 14.55 Å³/atom. Energy +46.3 meV/atom.

S63, with 12 atoms in the cell that was calculated:
Pmma; a 6.442, b 5.092, c 6.028, α 90.0, β 90.0, γ 90.0
Zr 2e 0.750 0.000 0.638
B 2e 0.750 0.000 0.184
Cl 2f 0.750 0.500 0.622
O 4i 0.077 0.000 0.679
O 2e 0.750 0.000 0.964
Zr has 7 Cl/O at 1.97–2.55 Å; B has 3 O at 1.33–1.39 Å.
Volume 16.48 Å³/atom. Energy +51.7 meV/atom.
By those neighbours, the Zr polyhedra share corners and edges with one another and form sheets; no two B share an anion. All the bonds between cations and anions together form a three-dimensional network.

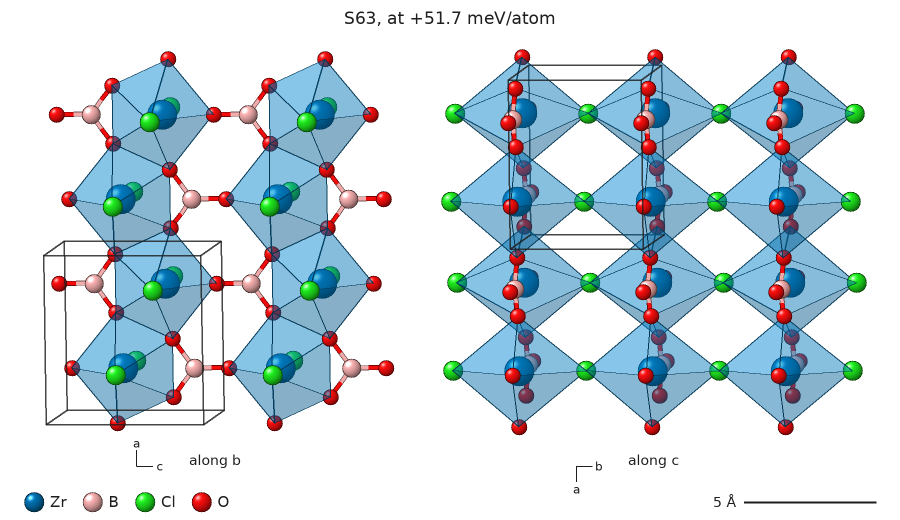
S63, at +51.7 meV/atom, seen along b (left) and along c (right), with its conventional cell outlined. Polyhedra are drawn round Zr.

The lowest state's formation energy from the elements is -2.901 eV per atom. It lies at +41.4 meV/atom against the lowest mixture of the competing phases that were tried.
